# Raman spectra of a single crystal: Cs6KTlZn6Au4Cl24, polymorph F1

The nominal charges in Cs6KTlZn6Au4Cl24 are Cs +1, K +1, Tl +1, Zn +2, Au +1 and Cl -1.

The state of this polymorph that was run is F1-1.

The modes are from r²SCAN+rVV10, and the response to a field from r²SCAN, in our DFT code.

A single crystal shows a mode's Raman tensor entry by entry. With the laser polarised along i and the analyser along j, a line's area goes as the square of the entry ij, summed over a degenerate mode's partners, times (ν₀ − ν)⁴ (n + 1)/ν, as in a powder. The tensors are those calculated for the Raman spectrum, in the Cartesian axes of the relaxed cell, and are printed in its log.

The largest area is that of the mode at 16 cm⁻¹ (A) in the geometry xz, where the squared entry is 0.0301 Å⁴/amu. With that as 100, at 532 nm and 300 K, the areas are:

| cm⁻¹ | Symmetry | xx | yy | zz | yz | xz | xy |
| --- | --- | --- | --- | --- | --- | --- | --- |
| 16.1 | A | 73.8 | 11.9 | 0.1 | 21.8 | 100.0 | 6.6 |
| 20.7 | A | 51.9 | 6.3 | 4.8 | 5.2 | 10.2 | 0.1 |
| 22.8 | A | 23.0 | 9.6 | 2.2 | 3.5 | 0.4 | 2.6 |
| 24.2 | A | 32.1 | 30.4 | 2.7 | 0.3 | 6.4 | 0.1 |
| 24.8 | A | 3.4 | 18.1 | 10.5 | 5.9 | 12.2 | 1.6 |
| 26.0 | A | 1.4 | 20.9 | 1.3 | 1.9 | 0.5 | 2.1 |
| 26.8 | A | 0.2 | 3.8 | 2.6 | 10.6 | 4.5 | 0.5 |
| 27.2 | A | 2.8 | 14.9 | 1.4 | 0.1 | 11.4 | 0.0 |
| 28.0 | A | 8.1 | 0.6 | 0.4 | 3.5 | 0.3 | 0.0 |
| 31.0 | A | 2.6 | 0.4 | 5.2 | 2.5 | 8.5 | 0.9 |
| 32.9 | A | 0.1 | 11.0 | 3.7 | 1.5 | 0.1 | 2.1 |
| 34.1 | A | 1.7 | 1.1 | 10.7 | 2.7 | 9.5 | 0.1 |
| 35.0 | A | 63.4 | 0.3 | 0.6 | 3.8 | 10.1 | 1.9 |
| 35.8 | A | 0.0 | 12.0 | 0.1 | 0.4 | 0.2 | 5.0 |
| 36.1 | A | 23.8 | 3.0 | 4.7 | 0.8 | 3.6 | 4.6 |
| 39.1 | A | 19.2 | 1.5 | 0.5 | 5.9 | 1.8 | 2.6 |
| 40.0 | A | 6.4 | 3.3 | 1.7 | 14.6 | 3.7 | 1.9 |
| 41.1 | A | 10.3 | 0.2 | 0.0 | 0.2 | 0.5 | 0.8 |
| 42.9 | A | 7.6 | 17.3 | 1.6 | 0.1 | 1.3 | 0.1 |
| 44.0 | A | 1.0 | 0.1 | 0.7 | 1.5 | 0.7 | 0.0 |
| 44.7 | A | 4.5 | 18.4 | 3.4 | 0.3 | 1.9 | 0.0 |
| 45.3 | A | 0.1 | 8.8 | 1.0 | 0.0 | 0.8 | 5.4 |
| 46.0 | A | 0.4 | 0.1 | 3.8 | 3.3 | 4.6 | 2.1 |
| 48.1 | A | 25.8 | 3.2 | 0.0 | 0.3 | 1.2 | 0.4 |
| 48.9 | A | 2.7 | 0.1 | 0.5 | 0.5 | 6.0 | 0.7 |
| 49.7 | A | 0.5 | 0.2 | 5.3 | 0.6 | 0.0 | 0.0 |
| 51.4 | A | 29.7 | 0.3 | 4.0 | 0.1 | 0.5 | 1.2 |
| 53.2 | A | 10.7 | 7.0 | 1.4 | 0.0 | 0.0 | 5.1 |
| 54.3 | A | 1.1 | 21.6 | 10.1 | 9.0 | 1.4 | 9.5 |
| 54.7 | A | 14.1 | 3.2 | 0.0 | 1.9 | 0.3 | 0.5 |
| 57.3 | A | 0.3 | 2.8 | 1.9 | 0.0 | 12.0 | 2.6 |
| 57.9 | A | 9.7 | 0.4 | 2.1 | 0.9 | 2.8 | 0.7 |
| 58.9 | A | 3.4 | 1.1 | 6.2 | 0.6 | 0.1 | 1.0 |
| 60.2 | A | 6.9 | 1.0 | 1.1 | 6.0 | 0.0 | 4.8 |
| 61.4 | A | 24.1 | 0.4 | 7.9 | 5.5 | 0.3 | 0.0 |
| 62.5 | A | 0.4 | 0.9 | 2.0 | 1.5 | 1.0 | 0.1 |
| 63.2 | A | 9.7 | 13.7 | 1.6 | 1.4 | 3.1 | 0.3 |
| 64.4 | A | 0.0 | 9.3 | 0.1 | 3.4 | 2.7 | 1.2 |
| 67.2 | A | 0.0 | 2.5 | 0.2 | 0.0 | 0.0 | 0.0 |
| 67.9 | A | 8.6 | 1.6 | 0.1 | 0.5 | 3.8 | 0.6 |
| 71.2 | A | 3.7 | 0.5 | 0.6 | 0.0 | 3.3 | 1.0 |
| 71.7 | A | 3.1 | 6.3 | 0.1 | 0.3 | 0.8 | 0.1 |
| 72.4 | A | 4.1 | 0.4 | 3.4 | 5.2 | 0.0 | 2.3 |
| 75.1 | A | 0.9 | 11.5 | 0.3 | 2.3 | 4.2 | 1.2 |
| 77.8 | A | 0.1 | 3.9 | 1.6 | 6.0 | 2.9 | 1.7 |
| 79.1 | A | 0.1 | 0.2 | 2.2 | 0.1 | 0.1 | 1.3 |
| 80.2 | A | 32.7 | 1.5 | 1.0 | 0.8 | 3.6 | 0.0 |
| 81.9 | A | 0.0 | 4.1 | 1.4 | 2.4 | 4.4 | 0.0 |
| 84.0 | A | 3.6 | 0.1 | 2.4 | 1.8 | 1.0 | 4.5 |
| 85.1 | A | 2.7 | 3.0 | 2.1 | 1.7 | 0.0 | 0.6 |
| 86.3 | A | 0.2 | 0.0 | 7.5 | 0.5 | 7.0 | 2.6 |
| 87.4 | A | 5.5 | 1.0 | 0.0 | 1.8 | 0.0 | 0.1 |
| 89.8 | A | 0.1 | 1.1 | 1.1 | 0.5 | 0.6 | 2.2 |
| 90.0 | A | 0.2 | 0.3 | 0.0 | 1.8 | 0.9 | 1.9 |
| 91.1 | A | 6.4 | 0.1 | 1.2 | 1.1 | 0.2 | 0.0 |
| 92.3 | A | 1.1 | 3.6 | 3.4 | 9.5 | 9.6 | 3.5 |
| 94.7 | A | 0.4 | 0.4 | 0.7 | 0.9 | 5.4 | 3.8 |
| 97.2 | A | 0.6 | 3.1 | 0.0 | 1.7 | 0.0 | 2.9 |
| 98.0 | A | 0.2 | 0.6 | 0.2 | 0.2 | 0.1 | 3.0 |
| 101.6 | A | 7.1 | 0.5 | 6.3 | 1.4 | 1.5 | 3.6 |
| 102.3 | A | 3.4 | 3.0 | 3.1 | 0.5 | 1.5 | 3.0 |
| 106.4 | A | 1.0 | 0.0 | 1.1 | 0.9 | 0.4 | 0.4 |
| 107.4 | A | 5.4 | 0.7 | 0.3 | 0.4 | 0.9 | 2.4 |
| 108.7 | A | 7.7 | 2.0 | 7.6 | 0.2 | 0.0 | 1.0 |
| 109.8 | A | 0.2 | 1.4 | 2.2 | 3.5 | 0.7 | 2.1 |
| 111.0 | A | 13.4 | 2.4 | 10.8 | 0.7 | 0.3 | 2.1 |
| 112.3 | A | 0.5 | 0.2 | 1.3 | 0.1 | 0.1 | 0.5 |
| 114.0 | A | 1.6 | 6.5 | 9.4 | 0.6 | 4.1 | 0.0 |
| 115.0 | A | 0.2 | 7.5 | 0.4 | 18.9 | 0.9 | 2.0 |
| 118.1 | A | 2.7 | 0.1 | 4.2 | 4.2 | 4.5 | 4.7 |
| 119.8 | A | 8.2 | 6.0 | 1.7 | 1.4 | 0.0 | 6.7 |
| 121.2 | A | 1.5 | 0.2 | 0.3 | 2.1 | 0.4 | 0.0 |
| 122.0 | A | 5.3 | 0.0 | 0.0 | 3.9 | 1.4 | 0.1 |
| 125.7 | A | 2.3 | 3.6 | 2.0 | 2.4 | 9.1 | 0.2 |
| 126.8 | A | 0.2 | 0.3 | 0.0 | 0.6 | 2.9 | 2.2 |
| 128.8 | A | 0.5 | 0.6 | 1.3 | 3.5 | 10.8 | 0.0 |
| 132.7 | A | 3.0 | 1.1 | 1.0 | 3.0 | 0.6 | 0.2 |
| 133.6 | A | 0.4 | 0.0 | 6.3 | 5.7 | 0.5 | 0.9 |
| 136.2 | A | 7.8 | 1.0 | 0.1 | 3.7 | 1.2 | 4.7 |
| 136.8 | A | 2.2 | 0.1 | 1.3 | 0.9 | 1.3 | 7.0 |
| 138.4 | A | 1.2 | 5.2 | 0.2 | 2.0 | 0.4 | 0.1 |
| 140.6 | A | 2.7 | 7.8 | 8.4 | 0.1 | 1.8 | 0.3 |
| 141.3 | A | 0.6 | 11.2 | 4.3 | 1.3 | 0.7 | 0.1 |
| 143.2 | A | 0.6 | 0.3 | 3.5 | 4.3 | 1.3 | 0.5 |
| 146.6 | A | 0.0 | 1.5 | 0.6 | 0.1 | 0.8 | 0.3 |
| 149.4 | A | 0.7 | 9.0 | 0.0 | 0.0 | 1.6 | 0.2 |
| 150.0 | A | 1.0 | 14.5 | 0.0 | 0.3 | 0.0 | 4.6 |
| 151.7 | A | 0.3 | 0.2 | 0.0 | 0.6 | 0.8 | 1.5 |
| 154.2 | A | 1.0 | 0.6 | 0.7 | 0.0 | 0.2 | 3.5 |
| 162.0 | A | 0.0 | 0.6 | 0.0 | 0.3 | 0.0 | 0.0 |
| 163.2 | A | 16.6 | 0.9 | 0.7 | 0.3 | 1.3 | 0.3 |
| 203.1 | A | 4.0 | 1.3 | 2.5 | 0.0 | 0.3 | 1.1 |
| 223.1 | A | 0.4 | 4.3 | 1.4 | 0.0 | 0.1 | 0.2 |
| 227.5 | A | 6.5 | 2.3 | 24.0 | 0.0 | 3.6 | 0.4 |
| 235.9 | A | 18.9 | 11.4 | 17.9 | 0.0 | 2.2 | 0.0 |
| 239.6 | A | 4.9 | 0.6 | 4.5 | 1.7 | 2.0 | 0.1 |
| 243.2 | A | 7.9 | 9.7 | 8.2 | 0.4 | 1.3 | 0.0 |
| 244.7 | A | 0.6 | 0.1 | 0.9 | 2.3 | 0.4 | 0.3 |
| 253.5 | A | 0.2 | 5.7 | 0.2 | 0.0 | 0.3 | 0.1 |
| 256.5 | A | 0.0 | 0.9 | 0.2 | 0.5 | 0.1 | 0.6 |
| 264.8 | A | 16.9 | 5.6 | 7.6 | 0.7 | 0.0 | 0.0 |
| 271.1 | A | 13.9 | 11.5 | 5.0 | 0.1 | 0.0 | 0.0 |
| 274.5 | A | 3.4 | 4.5 | 1.8 | 0.9 | 1.0 | 1.2 |
| 276.0 | A | 0.2 | 0.4 | 0.0 | 0.1 | 0.2 | 0.2 |
| 277.5 | A | 4.1 | 3.5 | 1.0 | 0.0 | 0.0 | 1.7 |
| 278.3 | A | 0.2 | 0.1 | 0.8 | 0.0 | 1.0 | 0.0 |
| 298.3 | A | 5.4 | 3.6 | 11.1 | 0.0 | 0.1 | 0.0 |
| 302.8 | A | 9.7 | 4.5 | 6.6 | 0.0 | 0.0 | 0.5 |
| 304.0 | A | 5.6 | 3.8 | 3.1 | 1.3 | 0.1 | 0.5 |
| 304.6 | A | 1.6 | 1.1 | 2.8 | 0.3 | 0.3 | 0.0 |
| 307.5 | A | 4.4 | 0.2 | 1.5 | 0.2 | 2.1 | 0.0 |
| 312.1 | A | 18.3 | 9.9 | 24.7 | 0.1 | 0.8 | 0.0 |
| 314.2 | A | 6.5 | 1.1 | 16.6 | 0.8 | 0.2 | 0.3 |
| 316.1 | A | 0.5 | 0.8 | 3.0 | 0.1 | 2.5 | 0.5 |
| 318.7 | A | 7.4 | 3.3 | 7.2 | 0.2 | 4.1 | 0.0 |
| 319.9 | A | 19.0 | 8.2 | 1.8 | 0.1 | 0.2 | 2.3 |
| 322.5 | A | 0.0 | 2.1 | 1.3 | 0.1 | 0.0 | 0.0 |
| 325.7 | A | 0.8 | 0.9 | 0.3 | 0.0 | 0.3 | 0.3 |
| 329.2 | A | 4.1 | 0.4 | 0.7 | 0.0 | 1.6 | 0.1 |
| 336.6 | A | 1.0 | 0.2 | 2.8 | 0.0 | 0.2 | 0.0 |
| 339.1 | A | 3.5 | 0.1 | 1.0 | 0.1 | 1.1 | 0.3 |
| 341.1 | A | 4.3 | 10.0 | 4.4 | 1.5 | 0.2 | 0.2 |
| 351.0 | A | 11.7 | 10.7 | 5.7 | 1.0 | 0.3 | 0.9 |

The polar modes' values are for transverse waves, and a geometry that makes a longitudinal or an oblique wave would shift them.

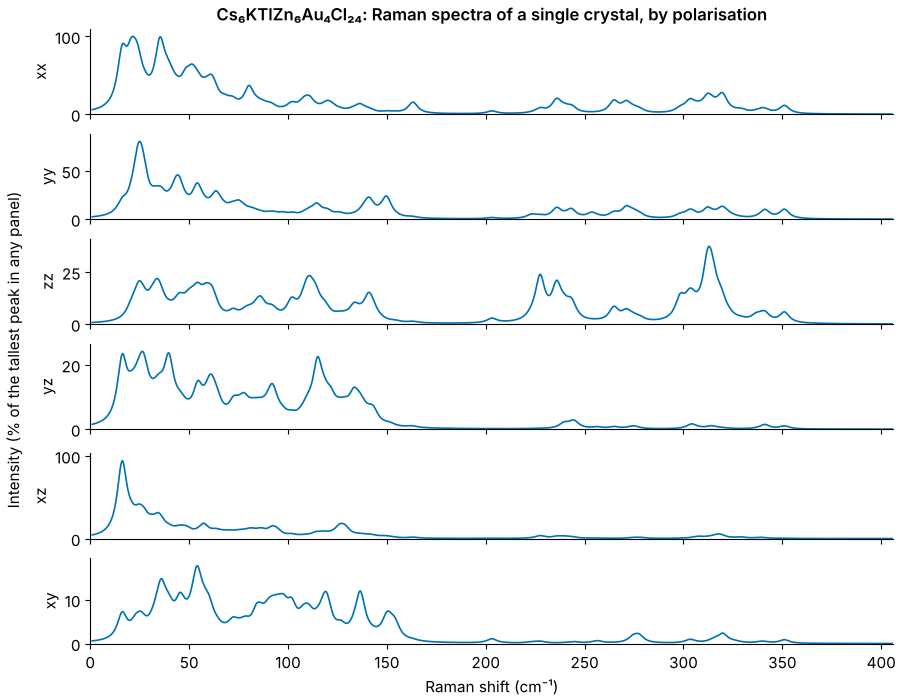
The Raman spectra of a single crystal of polymorph F1 of Cs6KTlZn6Au4Cl24 at 532 nm and 300 K, with resonance left out. Each panel's two letters are the Cartesian axes along which the incoming and the scattered light are polarised, and each has its own scale. Lines are drawn 6 cm⁻¹ wide.
